# Vibrations at the zone centre, in DFT: GeRh8Au3, polymorph F2-3 (part 3 of 3)

Calculated with our DFT code (r²SCAN+rVV10), except where a learned potential is named.

GeRh8Au3 is treated as an alloy, with no charges.

## Displaced cells and force constants

```
Au3 moved by 0.00121 0.00121 0.01490; energy -380373.477593
Ge1 0.00033 -0.00036 0.00794
Ge2 -0.00003 -0.00003 0.00074
Ge3 0.00000 -0.00001 0.00006
Ge4 0.00000 -0.00001 0.00057
Rh1 0.00000 0.00000 -0.00055
Rh2 0.00002 0.00006 0.00150
Rh3 0.00000 0.00001 -0.00086
Rh4 0.00023 0.00007 -0.00034
Rh5 -0.00002 0.00000 0.00065
Rh6 0.00000 0.00000 0.00035
Rh7 0.00000 0.00000 -0.00006
Rh8 0.00000 0.00000 -0.00007
Rh9 -0.00001 0.00001 -0.00085
Rh10 0.00000 0.00000 0.00002
Rh11 0.00000 0.00000 0.00020
Rh12 0.00000 0.00001 0.00017
Rh13 0.00000 0.00000 0.00003
Rh14 0.00000 0.00000 0.00027
Rh15 0.00000 0.00000 -0.00004
Rh16 -0.00003 0.00008 0.00139
Rh17 0.00000 0.00001 -0.00063
Rh18 -0.00114 0.00254 0.03471
Rh19 -0.00001 -0.00003 0.00032
Rh20 0.00000 0.00000 -0.00016
Rh21 -0.00002 0.00005 0.00044
Rh22 0.00000 0.00000 0.00003
Rh23 0.00000 0.00000 -0.00007
Rh24 0.00000 0.00000 -0.00010
Rh25 0.00000 0.00004 0.00014
Rh26 -0.00001 0.00000 -0.00009
Rh27 0.00000 0.00000 0.00004
Rh28 0.00000 0.00000 0.00005
Rh29 0.00000 0.00000 -0.00022
Rh30 0.00000 0.00000 0.00028
Rh31 0.00000 -0.00001 0.00005
Rh32 0.00000 0.00000 0.00002
Au1 0.00005 -0.00002 0.00026
Au2 0.00006 0.00000 0.00287
Au3 -0.01090 -0.01461 -0.06501
Au4 -0.00065 0.00174 0.02960
Au5 0.00003 0.00004 0.00018
Au6 0.00000 0.00001 0.00022
Au7 -0.00004 0.00000 -0.00025
Au8 0.01134 0.01134 -0.03137
Au9 -0.00014 -0.00011 -0.00050
Au10 0.00096 -0.00076 0.01869
Au11 -0.00005 -0.00004 -0.00059
Au12 0.00001 0.00000 -0.00003

Au3 moved by -0.00121 -0.00121 -0.01490; energy -380373.477591
Ge1 -0.00029 0.00034 -0.01024
Ge2 0.00003 0.00003 -0.00001
Ge3 0.00000 0.00001 -0.00034
Ge4 0.00000 0.00001 0.00011
Rh1 0.00000 0.00000 -0.00051
Rh2 -0.00002 -0.00006 0.00008
Rh3 0.00000 -0.00001 -0.00071
Rh4 -0.00022 -0.00007 0.00043
Rh5 0.00002 0.00000 0.00091
Rh6 0.00000 0.00000 0.00033
Rh7 0.00000 0.00000 -0.00003
Rh8 0.00000 0.00000 -0.00013
Rh9 0.00001 -0.00001 0.00015
Rh10 0.00000 -0.00001 -0.00005
Rh11 0.00000 0.00000 0.00020
Rh12 0.00000 -0.00001 0.00013
Rh13 0.00000 0.00000 0.00000
Rh14 0.00000 0.00000 0.00027
Rh15 0.00000 0.00000 0.00002
Rh16 0.00003 -0.00007 0.00070
Rh17 0.00000 -0.00001 -0.00043
Rh18 0.00104 -0.00222 -0.03460
Rh19 0.00001 0.00003 0.00123
Rh20 0.00000 0.00000 -0.00034
Rh21 0.00002 -0.00005 -0.00042
Rh22 0.00000 0.00000 0.00002
Rh23 0.00000 0.00000 -0.00002
Rh24 0.00000 0.00000 -0.00006
Rh25 0.00000 -0.00004 -0.00086
Rh26 0.00001 0.00000 0.00006
Rh27 0.00000 0.00000 -0.00004
Rh28 0.00000 0.00000 0.00026
Rh29 0.00000 0.00000 -0.00027
Rh30 0.00000 0.00000 0.00026
Rh31 0.00000 0.00001 0.00047
Rh32 0.00000 0.00000 -0.00004
Au1 -0.00005 0.00002 0.00003
Au2 -0.00006 0.00000 -0.00285
Au3 0.01106 0.01447 0.06575
Au4 0.00070 -0.00197 -0.03125
Au5 -0.00003 -0.00004 -0.00043
Au6 0.00000 -0.00001 0.00023
Au7 0.00004 -0.00001 -0.00007
Au8 -0.01135 -0.01133 0.03154
Au9 0.00015 0.00012 0.00047
Au10 -0.00109 0.00080 -0.02002
Au11 0.00005 0.00004 0.00034
Au12 -0.00001 0.00000 -0.00027

Au4 moved by 0.00121 0.00000 0.01495; energy -380373.477513
Ge1 0.00009 0.00000 0.00018
Ge2 0.00001 0.00000 0.00000
Ge3 -0.00002 0.00000 -0.00057
Ge4 0.00000 0.00000 0.00030
Rh1 0.00000 0.00000 -0.00053
Rh2 0.00000 0.00000 0.00084
Rh3 0.00000 0.00000 -0.00081
Rh4 -0.00002 0.00000 0.00059
Rh5 0.00000 0.00000 0.00075
Rh6 0.00000 0.00000 0.00029
Rh7 0.00000 0.00000 -0.00005
Rh8 0.00000 0.00000 -0.00024
Rh9 0.00005 0.00000 -0.00010
Rh10 0.00000 0.00000 0.00000
Rh11 0.00000 0.00000 0.00013
Rh12 0.00000 0.00000 0.00032
Rh13 0.00000 0.00000 0.00008
Rh14 0.00000 0.00000 0.00027
Rh15 0.00000 0.00000 0.00000
Rh16 0.00001 0.00000 0.00129
Rh17 0.00000 0.00000 -0.00053
Rh18 -0.00026 0.00000 -0.00118
Rh19 0.00000 0.00000 0.00084
Rh20 0.00000 0.00000 -0.00022
Rh21 0.00005 0.00000 0.00059
Rh22 0.00000 0.00000 0.00004
Rh23 0.00000 0.00000 -0.00005
Rh24 0.00000 0.00000 -0.00013
Rh25 0.00001 0.00000 -0.00010
Rh26 0.00000 0.00000 0.00000
Rh27 0.00000 0.00000 0.00012
Rh28 0.00002 0.00000 0.00032
Rh29 0.00000 0.00000 -0.00030
Rh30 0.00000 0.00000 0.00027
Rh31 0.00000 0.00000 0.00069
Rh32 0.00000 0.00000 0.00000
Au1 -0.00010 0.00000 -0.00063
Au2 0.00088 0.00000 0.01859
Au3 -0.00071 0.00000 0.03144
Au4 -0.01235 0.00001 -0.07374
Au5 -0.00003 0.00000 -0.00028
Au6 0.00001 0.00000 0.00064
Au7 0.00001 0.00000 0.00250
Au8 0.00197 0.00000 0.03144
Au9 -0.00059 0.00000 0.01859
Au10 0.01096 0.00000 -0.03063
Au11 0.00003 0.00000 -0.00028
Au12 -0.00001 0.00000 -0.00075

Au4 moved by -0.00121 0.00000 -0.01495; energy -380373.477570
Ge1 -0.00008 0.00000 -0.00266
Ge2 -0.00001 0.00000 0.00070
Ge3 0.00002 0.00000 0.00030
Ge4 0.00000 0.00000 0.00038
Rh1 0.00000 0.00000 -0.00053
Rh2 0.00000 0.00000 0.00072
Rh3 0.00000 0.00000 -0.00076
Rh4 0.00001 0.00000 -0.00048
Rh5 0.00000 0.00000 0.00082
Rh6 0.00000 0.00000 0.00038
Rh7 0.00000 0.00000 -0.00004
Rh8 0.00000 0.00000 0.00004
Rh9 -0.00005 0.00000 -0.00060
Rh10 0.00000 0.00000 -0.00003
Rh11 0.00000 0.00000 0.00027
Rh12 0.00000 0.00000 -0.00002
Rh13 0.00000 0.00000 -0.00004
Rh14 0.00000 0.00000 0.00027
Rh15 0.00000 0.00000 -0.00002
Rh16 -0.00001 0.00000 0.00077
Rh17 0.00000 0.00000 -0.00053
Rh18 0.00025 0.00000 -0.00070
Rh19 0.00000 0.00000 0.00072
Rh20 0.00000 0.00000 -0.00027
Rh21 -0.00005 0.00000 -0.00048
Rh22 0.00000 0.00000 0.00001
Rh23 0.00000 0.00000 -0.00004
Rh24 0.00000 0.00000 -0.00003
Rh25 -0.00001 0.00000 -0.00060
Rh26 0.00000 0.00000 -0.00003
Rh27 0.00000 0.00000 -0.00012
Rh28 -0.00002 0.00000 -0.00002
Rh29 0.00000 0.00000 -0.00020
Rh30 0.00000 0.00000 0.00027
Rh31 0.00000 0.00000 -0.00019
Rh32 0.00000 0.00000 -0.00002
Au1 0.00010 0.00000 0.00091
Au2 -0.00100 0.00000 -0.01964
Au3 0.00065 0.00000 -0.02961
Au4 0.01236 -0.00001 0.07252
Au5 0.00003 0.00000 0.00002
Au6 -0.00001 0.00000 -0.00020
Au7 -0.00001 0.00000 -0.00283
Au8 -0.00173 0.00000 -0.02961
Au9 0.00064 0.00000 -0.01963
Au10 -0.01107 0.00000 0.03037
Au11 -0.00003 0.00000 0.00002
Au12 0.00001 0.00000 0.00045

Au5 moved by 0.00121 0.00121 0.01490; energy -380373.477563
Ge1 0.00000 0.00000 -0.00123
Ge2 0.00000 0.00000 0.00042
Ge3 0.00001 0.00004 0.00026
Ge4 0.00000 0.00000 0.00034
Rh1 0.00000 0.00000 -0.00055
Rh2 0.00000 0.00000 0.00068
Rh3 0.00000 0.00000 -0.00075
Rh4 0.00000 0.00000 0.00011
Rh5 0.00000 0.00000 0.00081
Rh6 0.00000 0.00000 0.00032
Rh7 0.00000 0.00000 -0.00010
Rh8 0.00000 0.00000 -0.00013
Rh9 -0.00004 0.00004 0.00235
Rh10 0.00000 0.00000 0.00001
Rh11 0.00000 0.00000 0.00023
Rh12 0.00000 -0.00002 -0.00008
Rh13 0.00000 0.00000 0.00002
Rh14 0.00000 0.00001 0.00033
Rh15 0.00000 0.00000 0.00001
Rh16 0.00000 0.00000 0.00102
Rh17 0.00000 0.00000 -0.00050
Rh18 -0.00002 0.00004 -0.00079
Rh19 0.00000 0.00000 0.00079
Rh20 0.00000 0.00000 -0.00029
Rh21 0.00000 0.00000 -0.00004
Rh22 0.00000 0.00000 0.00004
Rh23 0.00001 0.00000 0.00006
Rh24 0.00001 -0.00001 0.00000
Rh25 -0.00013 -0.00011 -0.00138
Rh26 0.00000 0.00000 -0.00004
Rh27 0.00000 0.00000 -0.00011
Rh28 0.00002 0.00000 0.00027
Rh29 0.00000 0.00000 -0.00027
Rh30 -0.00001 0.00000 0.00023
Rh31 0.00004 -0.00004 -0.00005
Rh32 0.00000 0.00000 -0.00003
Au1 0.00127 -0.00071 0.02381
Au2 -0.00014 -0.00012 -0.00047
Au3 0.00003 0.00004 0.00039
Au4 -0.00003 0.00003 -0.00012
Au5 -0.01219 -0.01269 -0.07275
Au6 -0.00067 0.00137 0.02481
Au7 -0.00079 0.00166 0.02811
Au8 -0.00004 -0.00005 -0.00039
Au9 0.00003 0.00003 0.00264
Au10 0.00004 -0.00004 0.00001
Au11 0.01127 0.01125 -0.03291
Au12 0.00135 -0.00071 0.02493

Au5 moved by -0.00121 -0.00121 -0.01490; energy -380373.477517
Ge1 0.00000 0.00000 -0.00122
Ge2 0.00000 0.00000 0.00029
Ge3 0.00000 -0.00004 -0.00054
Ge4 0.00000 0.00000 0.00034
Rh1 0.00000 0.00000 -0.00051
Rh2 0.00000 0.00000 0.00087
Rh3 0.00000 0.00000 -0.00081
Rh4 0.00000 0.00000 0.00000
Rh5 0.00000 0.00000 0.00076
Rh6 0.00000 0.00000 0.00035
Rh7 0.00000 0.00000 0.00001
Rh8 0.00000 0.00000 -0.00007
Rh9 0.00004 -0.00004 -0.00302
Rh10 0.00000 0.00000 -0.00003
Rh11 0.00000 0.00000 0.00016
Rh12 0.00000 0.00002 0.00039
Rh13 0.00000 0.00000 0.00002
Rh14 0.00000 -0.00001 0.00021
Rh15 0.00000 0.00000 -0.00003
Rh16 0.00000 0.00000 0.00104
Rh17 0.00000 0.00000 -0.00056
Rh18 0.00002 -0.00004 -0.00118
Rh19 0.00000 0.00000 0.00076
Rh20 0.00000 0.00000 -0.00021
Rh21 0.00000 0.00000 0.00014
Rh22 0.00000 0.00000 0.00002
Rh23 -0.00001 0.00000 -0.00015
Rh24 -0.00001 0.00001 -0.00015
Rh25 0.00014 0.00012 0.00063
Rh26 0.00000 0.00000 0.00001
Rh27 0.00000 0.00000 0.00011
Rh28 -0.00002 0.00000 0.00002
Rh29 0.00000 0.00000 -0.00023
Rh30 0.00001 0.00000 0.00031
Rh31 -0.00005 0.00004 0.00055
Rh32 0.00000 0.00000 0.00001
Au1 -0.00111 0.00066 -0.02227
Au2 0.00013 0.00012 0.00050
Au3 -0.00003 -0.00004 -0.00022
Au4 0.00003 -0.00003 0.00018
Au5 0.01222 0.01267 0.07244
Au6 0.00072 -0.00155 -0.02573
Au7 0.00074 -0.00145 -0.02696
Au8 0.00004 0.00005 0.00054
Au9 -0.00003 -0.00003 -0.00263
Au10 -0.00004 0.00004 -0.00027
Au11 -0.01126 -0.01125 0.03268
Au12 -0.00153 0.00075 -0.02659

Au6 moved by 0.00121 0.00000 0.01495; energy -380373.477280
Ge1 0.00000 0.00000 -0.00109
Ge2 0.00000 0.00000 0.00034
Ge3 0.00015 0.00000 0.00711
Ge4 0.00000 0.00000 0.00034
Rh1 0.00000 0.00000 -0.00053
Rh2 0.00000 0.00000 0.00078
Rh3 0.00000 0.00000 -0.00090
Rh4 0.00000 0.00000 0.00007
Rh5 0.00000 0.00000 0.00081
Rh6 0.00000 0.00000 0.00034
Rh7 0.00000 0.00000 -0.00009
Rh8 0.00000 0.00000 0.00122
Rh9 0.00194 0.00000 0.03420
Rh10 0.00000 0.00000 0.00000
Rh11 -0.00001 0.00000 -0.00003
Rh12 -0.00006 0.00000 -0.00039
Rh13 0.00001 0.00000 -0.00005
Rh14 0.00001 0.00000 0.00021
Rh15 0.00000 0.00000 -0.00002
Rh16 0.00000 0.00000 0.00104
Rh17 0.00000 0.00000 -0.00053
Rh18 0.00002 0.00000 -0.00081
Rh19 0.00000 0.00000 0.00078
Rh20 0.00000 0.00000 -0.00013
Rh21 0.00000 0.00000 0.00007
Rh22 0.00000 0.00000 0.00008
Rh23 -0.00001 0.00000 -0.00009
Rh24 -0.00004 0.00000 -0.00094
Rh25 -0.00021 0.00000 0.03421
Rh26 0.00000 0.00000 0.00000
Rh27 0.00003 0.00000 0.00031
Rh28 -0.00001 0.00000 -0.00039
Rh29 0.00000 0.00000 -0.00019
Rh30 0.00000 0.00000 0.00021
Rh31 0.00016 0.00000 0.00461
Rh32 0.00000 0.00000 -0.00002
Au1 0.00002 0.00000 0.00312
Au2 0.00002 0.00000 0.00009
Au3 0.00000 0.00000 0.00007
Au4 0.00001 0.00000 0.00046
Au5 -0.00072 0.00000 0.02592
Au6 -0.01423 0.00001 -0.10727
Au7 -0.00012 0.00000 -0.00062
Au8 0.00001 0.00000 0.00007
Au9 -0.00002 0.00000 0.00009
Au10 -0.00002 0.00000 -0.00072
Au11 0.00154 0.00000 0.02593
Au12 0.01154 0.00000 -0.02764

Au6 moved by -0.00121 0.00000 -0.01495; energy -380373.477274
Ge1 0.00000 0.00000 -0.00135
Ge2 0.00000 0.00000 0.00037
Ge3 -0.00016 0.00000 -0.00755
Ge4 0.00000 0.00000 0.00035
Rh1 0.00000 0.00000 -0.00052
Rh2 0.00000 0.00000 0.00076
Rh3 0.00000 0.00000 -0.00066
Rh4 0.00000 0.00000 0.00004
Rh5 0.00000 0.00000 0.00076
Rh6 0.00000 0.00000 0.00034
Rh7 0.00000 0.00000 0.00000
Rh8 0.00000 0.00000 -0.00145
Rh9 -0.00222 0.00000 -0.03678
Rh10 0.00000 0.00000 -0.00003
Rh11 0.00001 0.00000 0.00043
Rh12 0.00006 0.00000 0.00071
Rh13 -0.00001 0.00000 0.00009
Rh14 -0.00001 0.00000 0.00032
Rh15 0.00000 0.00000 0.00000
Rh16 0.00000 0.00000 0.00102
Rh17 0.00000 0.00000 -0.00052
Rh18 -0.00002 0.00000 -0.00116
Rh19 0.00000 0.00000 0.00076
Rh20 0.00000 0.00000 -0.00037
Rh21 0.00000 0.00000 0.00004
Rh22 0.00000 0.00000 -0.00002
Rh23 0.00001 0.00000 0.00000
Rh24 0.00005 0.00000 0.00079
Rh25 0.00023 0.00000 -0.03678
Rh26 0.00000 0.00000 -0.00002
Rh27 -0.00003 0.00000 -0.00029
Rh28 0.00002 0.00000 0.00071
Rh29 0.00000 0.00000 -0.00031
Rh30 -0.00001 0.00000 0.00032
Rh31 -0.00016 0.00000 -0.00424
Rh32 0.00000 0.00000 0.00000
Au1 -0.00002 0.00000 -0.00282
Au2 -0.00002 0.00000 -0.00008
Au3 0.00000 0.00000 0.00007
Au4 -0.00001 0.00000 -0.00039
Au5 0.00067 0.00000 -0.02478
Au6 0.01437 -0.00001 0.10893
Au7 0.00011 0.00000 0.00033
Au8 -0.00001 0.00000 0.00007
Au9 0.00001 0.00000 -0.00008
Au10 0.00001 0.00000 0.00044
Au11 -0.00137 0.00000 -0.02478
Au12 -0.01154 0.00000 0.02732

Au7 moved by 0.00121 0.00000 0.01495; energy -380373.477517
Ge1 0.00000 0.00000 -0.00151
Ge2 0.00000 0.00000 0.00042
Ge3 0.00001 0.00000 0.00052
Ge4 0.00000 0.00000 0.00040
Rh1 0.00000 0.00000 -0.00052
Rh2 0.00000 0.00000 0.00076
Rh3 0.00000 0.00000 -0.00079
Rh4 0.00001 0.00000 0.00003
Rh5 0.00000 0.00000 0.00075
Rh6 0.00000 0.00000 0.00031
Rh7 0.00000 0.00000 -0.00008
Rh8 0.00000 0.00000 0.00027
Rh9 -0.00004 0.00000 -0.00064
Rh10 0.00000 0.00000 -0.00003
Rh11 0.00000 0.00000 0.00020
Rh12 0.00001 0.00000 -0.00019
Rh13 0.00000 0.00000 0.00002
Rh14 0.00000 0.00000 0.00023
Rh15 0.00000 0.00000 -0.00001
Rh16 0.00000 0.00000 0.00102
Rh17 0.00000 0.00000 -0.00052
Rh18 0.00003 0.00000 0.00020
Rh19 0.00000 0.00000 0.00076
Rh20 0.00000 0.00000 -0.00025
Rh21 -0.00001 0.00000 0.00003
Rh22 0.00000 0.00000 0.00006
Rh23 0.00000 0.00000 -0.00008
Rh24 -0.00001 0.00000 -0.00009
Rh25 0.00000 0.00000 -0.00064
Rh26 0.00000 0.00000 -0.00003
Rh27 0.00000 0.00000 0.00000
Rh28 -0.00001 0.00000 -0.00019
Rh29 0.00000 0.00000 -0.00018
Rh30 0.00001 0.00000 0.00023
Rh31 -0.00001 0.00000 0.00002
Rh32 0.00000 0.00000 -0.00001
Au1 0.01123 0.00000 -0.03139
Au2 -0.00075 0.00000 0.02277
Au3 -0.00004 0.00000 -0.00001
Au4 0.00001 0.00000 0.00270
Au5 -0.00074 0.00000 0.02676
Au6 -0.00011 0.00000 -0.00027
Au7 -0.01222 0.00001 -0.07236
Au8 0.00001 0.00000 -0.00001
Au9 0.00128 0.00000 0.02277
Au10 -0.00010 0.00000 -0.00078
Au11 0.00145 0.00000 0.02675
Au12 0.00002 0.00000 0.00258

Au7 moved by -0.00121 0.00000 -0.01495; energy -380373.477576
Ge1 0.00000 0.00000 -0.00093
Ge2 0.00000 0.00000 0.00029
Ge3 -0.00001 0.00000 -0.00079
Ge4 0.00000 0.00000 0.00029
Rh1 0.00000 0.00000 -0.00054
Rh2 0.00000 0.00000 0.00078
Rh3 0.00000 0.00000 -0.00078
Rh4 -0.00001 0.00000 0.00007
Rh5 0.00000 0.00000 0.00082
Rh6 0.00000 0.00000 0.00037
Rh7 0.00000 0.00000 -0.00001
Rh8 0.00000 0.00000 -0.00047
Rh9 0.00004 0.00000 -0.00008
Rh10 0.00000 0.00000 0.00001
Rh11 0.00000 0.00000 0.00019
Rh12 -0.00001 0.00000 0.00049
Rh13 0.00000 0.00000 0.00002
Rh14 0.00000 0.00000 0.00031
Rh15 0.00000 0.00000 -0.00002
Rh16 0.00000 0.00000 0.00105
Rh17 0.00000 0.00000 -0.00054
Rh18 -0.00002 0.00000 -0.00218
Rh19 0.00000 0.00000 0.00078
Rh20 0.00000 0.00000 -0.00024
Rh21 0.00001 0.00000 0.00007
Rh22 0.00000 0.00000 -0.00001
Rh23 0.00000 0.00000 -0.00001
Rh24 0.00001 0.00000 -0.00007
Rh25 -0.00001 0.00000 -0.00008
Rh26 0.00000 0.00000 0.00001
Rh27 0.00000 0.00000 0.00000
Rh28 0.00001 0.00000 0.00048
Rh29 0.00000 0.00000 -0.00032
Rh30 -0.00001 0.00000 0.00031
Rh31 0.00001 0.00000 0.00050
Rh32 0.00000 0.00000 -0.00002
Au1 -0.01118 0.00000 0.03170
Au2 0.00070 0.00000 -0.02158
Au3 0.00004 0.00000 0.00017
Au4 -0.00001 0.00000 -0.00263
Au5 0.00080 0.00000 -0.02849
Au6 0.00012 0.00000 0.00069
Au7 0.01222 -0.00001 0.07263
Au8 0.00000 0.00000 0.00017
Au9 -0.00113 0.00000 -0.02158
Au10 0.00010 0.00000 0.00056
Au11 -0.00165 0.00000 -0.02850
Au12 -0.00002 0.00000 -0.00290

Au10 moved by 0.00121 0.00000 0.01495; energy -380373.477591
Ge1 -0.00009 0.00000 -0.00047
Ge2 -0.00001 0.00000 0.00037
Ge3 0.00002 0.00000 0.00030
Ge4 0.00000 0.00000 0.00050
Rh1 0.00000 0.00000 -0.00049
Rh2 0.00000 0.00000 0.00054
Rh3 0.00000 0.00000 -0.00088
Rh4 0.00002 0.00000 0.00093
Rh5 0.00000 0.00000 0.00072
Rh6 0.00000 0.00000 0.00039
Rh7 0.00000 0.00000 -0.00003
Rh8 0.00000 0.00000 0.00006
Rh9 -0.00005 0.00000 -0.00051
Rh10 0.00000 0.00000 0.00000
Rh11 0.00000 0.00000 0.00012
Rh12 0.00000 0.00000 -0.00002
Rh13 0.00000 0.00000 -0.00004
Rh14 0.00000 0.00000 0.00032
Rh15 0.00000 0.00000 -0.00001
Rh16 0.00001 0.00000 0.00074
Rh17 0.00000 0.00000 -0.00049
Rh18 0.00001 0.00000 0.00017
Rh19 0.00000 0.00000 0.00054
Rh20 0.00000 0.00000 -0.00019
Rh21 -0.00001 0.00000 0.00093
Rh22 0.00000 0.00000 -0.00003
Rh23 0.00000 0.00000 -0.00003
Rh24 0.00000 0.00000 -0.00017
Rh25 -0.00001 0.00000 -0.00051
Rh26 0.00000 0.00000 0.00000
Rh27 0.00000 0.00000 0.00000
Rh28 -0.00002 0.00000 -0.00002
Rh29 0.00000 0.00000 -0.00021
Rh30 0.00000 0.00000 0.00032
Rh31 0.00000 0.00000 0.00006
Rh32 0.00000 0.00000 -0.00001
Au1 0.00002 0.00000 0.00262
Au2 -0.00081 0.00000 0.02827
Au3 0.00109 0.00000 0.02001
Au4 0.01106 0.00000 -0.03047
Au5 0.00004 0.00000 0.00002
Au6 -0.00001 0.00000 -0.00035
Au7 -0.00010 0.00000 -0.00084
Au8 -0.00081 0.00000 0.02001
Au9 0.00164 0.00000 0.02827
Au10 -0.01195 0.00001 -0.07068
Au11 -0.00004 0.00000 0.00002
Au12 0.00001 0.00000 0.00023

Au10 moved by -0.00121 0.00000 -0.01495; energy -380373.477521
Ge1 0.00008 0.00000 -0.00196
Ge2 0.00001 0.00000 0.00034
Ge3 -0.00002 0.00000 -0.00057
Ge4 0.00000 0.00000 0.00018
Rh1 0.00000 0.00000 -0.00057
Rh2 0.00000 0.00000 0.00100
Rh3 0.00000 0.00000 -0.00069
Rh4 -0.00002 0.00000 -0.00084
Rh5 0.00000 0.00000 0.00085
Rh6 0.00000 0.00000 0.00029
Rh7 0.00000 0.00000 -0.00006
Rh8 0.00000 0.00000 -0.00026
Rh9 0.00005 0.00000 -0.00019
Rh10 0.00000 0.00000 -0.00003
Rh11 0.00000 0.00000 0.00028
Rh12 0.00000 0.00000 0.00032
Rh13 0.00000 0.00000 0.00008
Rh14 0.00000 0.00000 0.00022
Rh15 0.00000 0.00000 -0.00001
Rh16 -0.00001 0.00000 0.00132
Rh17 0.00000 0.00000 -0.00057
Rh18 -0.00001 0.00000 -0.00220
Rh19 0.00000 0.00000 0.00100
Rh20 0.00000 0.00000 -0.00030
Rh21 0.00001 0.00000 -0.00084
Rh22 0.00000 0.00000 0.00008
Rh23 0.00000 0.00000 -0.00006
Rh24 0.00000 0.00000 0.00001
Rh25 0.00001 0.00000 -0.00019
Rh26 0.00000 0.00000 -0.00003
Rh27 0.00000 0.00000 0.00000
Rh28 0.00001 0.00000 0.00032
Rh29 0.00000 0.00000 -0.00028
Rh30 0.00000 0.00000 0.00022
Rh31 0.00000 0.00000 0.00045
Rh32 0.00000 0.00000 -0.00001
Au1 -0.00002 0.00000 -0.00234
Au2 0.00087 0.00000 -0.02983
Au3 -0.00097 0.00000 -0.01883
Au4 -0.01096 0.00000 0.03053
Au5 -0.00004 0.00000 -0.00027
Au6 0.00001 0.00000 0.00080
Au7 0.00011 0.00000 0.00049
Au8 0.00077 0.00000 -0.01883
Au9 -0.00186 0.00000 -0.02984
Au10 0.01193 -0.00001 0.07157
Au11 0.00004 0.00000 -0.00027
Au12 -0.00001 0.00000 -0.00053

Au12 moved by 0.00121 0.00000 0.01495; energy -380373.477331
Ge1 0.00000 0.00000 -0.00128
Ge2 0.00000 0.00000 0.00032
Ge3 0.00012 0.00000 0.00089
Ge4 0.00000 0.00000 0.00032
Rh1 0.00000 0.00000 -0.00058
Rh2 0.00000 0.00000 0.00083
Rh3 0.00000 0.00000 -0.00079
Rh4 0.00000 0.00000 -0.00001
Rh5 0.00000 0.00000 0.00080
Rh6 0.00000 0.00000 0.00030
Rh7 0.00000 0.00000 0.00004
Rh8 -0.00002 0.00000 -0.00091
Rh9 -0.00041 0.00000 0.03201
Rh10 0.00001 0.00000 -0.00003
Rh11 0.00001 0.00000 0.00028
Rh12 0.00006 0.00000 0.00151
Rh13 -0.00001 0.00000 0.00013
Rh14 0.00000 0.00000 0.00015
Rh15 0.00000 0.00000 0.00004
Rh16 0.00000 0.00000 0.00103
Rh17 0.00000 0.00000 -0.00058
Rh18 -0.00002 0.00000 -0.00106
Rh19 0.00000 0.00000 0.00084
Rh20 0.00000 0.00000 -0.00026
Rh21 0.00000 0.00000 -0.00001
Rh22 0.00000 0.00000 0.00000
Rh23 0.00001 0.00000 0.00004
Rh24 0.00004 0.00000 -0.00004
Rh25 0.00218 0.00000 0.03201
Rh26 -0.00001 0.00000 -0.00003
Rh27 -0.00002 0.00000 -0.00014
Rh28 0.00009 0.00000 0.00151
Rh29 0.00001 0.00000 -0.00039
Rh30 -0.00003 0.00000 0.00015
Rh31 -0.00013 0.00000 0.00738
Rh32 0.00000 0.00000 0.00004
Au1 -0.00011 0.00000 -0.00037
Au2 -0.00002 0.00000 -0.00004
Au3 0.00001 0.00000 0.00020
Au4 -0.00001 0.00000 -0.00058
Au5 0.00154 0.00000 0.02639
Au6 0.01155 0.00000 -0.02731
Au7 0.00002 0.00000 0.00258
Au8 0.00000 0.00000 0.00020
Au9 0.00002 0.00000 -0.00004
Au10 0.00001 0.00000 0.00025
Au11 -0.00077 0.00000 0.02639
Au12 -0.01410 0.00001 -0.10219

Au12 moved by -0.00121 0.00000 -0.01495; energy -380373.477311
Ge1 0.00000 0.00000 -0.00115
Ge2 0.00000 0.00000 0.00038
Ge3 -0.00012 0.00000 -0.00133
Ge4 0.00000 0.00000 0.00037
Rh1 0.00000 0.00000 -0.00048
Rh2 0.00000 0.00000 0.00071
Rh3 0.00000 0.00000 -0.00077
Rh4 0.00000 0.00000 0.00012
Rh5 0.00000 0.00000 0.00077
Rh6 0.00000 0.00000 0.00038
Rh7 0.00000 0.00000 -0.00013
Rh8 0.00002 0.00000 0.00069
Rh9 0.00045 0.00000 -0.03437
Rh10 -0.00001 0.00000 0.00000
Rh11 -0.00001 0.00000 0.00012
Rh12 -0.00006 0.00000 -0.00121
Rh13 0.00001 0.00000 -0.00010
Rh14 0.00000 0.00000 0.00039
Rh15 0.00000 0.00000 -0.00007
Rh16 0.00000 0.00000 0.00103
Rh17 0.00000 0.00000 -0.00047
Rh18 0.00001 0.00000 -0.00093
Rh19 0.00000 0.00000 0.00071
Rh20 0.00000 0.00000 -0.00024
Rh21 0.00000 0.00000 0.00012
Rh22 0.00000 0.00000 0.00006
Rh23 -0.00001 0.00000 -0.00013
Rh24 -0.00004 0.00000 -0.00010
Rh25 -0.00246 0.00000 -0.03438
Rh26 0.00001 0.00000 0.00000
Rh27 0.00002 0.00000 0.00015
Rh28 -0.00010 0.00000 -0.00121
Rh29 -0.00001 0.00000 -0.00010
Rh30 0.00003 0.00000 0.00039
Rh31 0.00014 0.00000 -0.00700
Rh32 0.00000 0.00000 -0.00007
Au1 0.00011 0.00000 0.00069
Au2 0.00002 0.00000 0.00004
Au3 -0.00001 0.00000 -0.00004
Au4 0.00001 0.00000 0.00062
Au5 -0.00136 0.00000 -0.02530
Au6 -0.01153 0.00000 0.02765
Au7 -0.00002 0.00000 -0.00290
Au8 0.00000 0.00000 -0.00004
Au9 -0.00001 0.00000 0.00004
Au10 -0.00001 0.00000 -0.00051
Au11 0.00072 0.00000 -0.02530
Au12 0.01421 -0.00001 0.10291
```

The force constants are Φ(iα, jβ) = −ΔF(jβ)/Δu(iα), with the forces at rest taken off. In the first cell the force on Ge1 changes by -0.10984 eV/Å along its shift, so its spring that way is 0.10984/0.015 = 7.323 eV/Å² from this one sense. The two senses are averaged, and symmetry supplies the other atoms.

An exact Φ is symmetric, and each row sums to zero over the atoms, since moving the whole crystal costs nothing. The raw one is asymmetric by 0.00015 eV/Å² in root mean square and 0.0033 at most, and its sums miss zero by up to 0.0019. Both faults were taken out. That repair, weighted by the masses and applied to a mode's eigenvector, measures the mode's noise, which is taken as no less than the root-mean-square asymmetry divided by the mode's mean mass, weighted by the squared displacements. For the lowest mode its size is 8.44e-06 eV/Å²/amu, which is worth 521.47 × √8.44e-06 = 1.5 cm⁻¹. A mode whose frequency is under its own noise can't be told from zero.

Each site's own block of Φ gives the springs that hold it when all other atoms stand still, and the frequencies at which it would rattle alone:

| Site | Atoms | Principal springs (eV/Å²) | Lone frequencies (cm⁻¹) |
| --- | --- | --- | --- |
| Ge1 | 1 | 3.04 3.04 7.23 | 107 107 165 |
| Ge2 | 1 | 4.64 4.64 7.34 | 132 132 166 |
| Ge3 | 1 | 4.91 4.91 6.99 | 136 136 162 |
| Ge4 | 1 | 4.96 4.96 7.14 | 136 136 163 |
| Rh1 | 2 | 8.30 10.77 12.00 | 148 169 178 |
| Rh2 | 2 | 8.89 11.15 11.33 | 153 172 173 |
| Rh3 | 1 | 10.61 10.61 13.39 | 167 167 188 |
| Rh4 | 2 | 9.90 10.48 14.07 | 162 166 193 |
| Rh5 | 1 | 9.52 9.52 17.99 | 159 159 218 |
| Rh6 | 1 | 10.43 10.43 13.54 | 166 166 189 |
| Rh7 | 2 | 10.21 10.65 13.49 | 164 168 189 |
| Rh8 | 1 | 10.83 10.83 14.25 | 169 169 194 |
| Rh9 | 2 | 7.97 11.09 11.27 | 145 171 173 |
| Rh10 | 2 | 10.32 10.58 13.44 | 165 167 188 |
| Rh11 | 1 | 10.00 10.00 13.11 | 163 163 186 |
| Rh12 | 2 | 7.60 10.41 11.47 | 142 166 174 |
| Rh13 | 1 | 10.71 10.71 13.62 | 168 168 190 |
| Rh14 | 2 | 10.45 10.79 13.83 | 166 169 191 |
| Rh15 | 2 | 10.39 10.82 13.84 | 166 169 191 |
| Rh16 | 1 | 9.95 9.95 19.07 | 162 162 225 |
| Rh18 | 1 | 3.03 3.03 10.77 | 90 90 169 |
| Rh20 | 1 | 11.06 11.06 14.55 | 171 171 196 |
| Rh22 | 1 | 10.01 10.01 13.20 | 163 163 187 |
| Rh24 | 1 | 10.89 10.89 13.27 | 170 170 187 |
| Rh27 | 1 | 10.28 10.28 13.53 | 165 165 189 |
| Rh29 | 1 | 10.78 10.78 13.68 | 169 169 190 |
| Rh31 | 1 | 9.92 9.92 17.51 | 162 162 215 |
| Au1 | 1 | 4.89 10.13 10.13 | 82 118 118 |
| Au2 | 2 | 4.75 9.85 10.31 | 81 117 119 |
| Au3 | 2 | 4.39 9.08 11.99 | 78 112 129 |
| Au4 | 1 | 4.89 10.18 10.18 | 82 119 119 |
| Au5 | 2 | 4.87 10.09 10.45 | 82 118 120 |
| Au6 | 1 | 7.23 11.79 11.79 | 100 128 128 |
| Au7 | 1 | 4.85 10.07 10.07 | 82 118 118 |
| Au10 | 1 | 4.76 9.84 9.84 | 81 117 117 |
| Au12 | 1 | 6.86 11.67 11.67 | 97 127 127 |

## The modes

Dividing Φ by the square roots of the two masses gives the dynamical matrix, whose eigenvalues are the squared frequencies. Three are the crystal's rigid translations, which leaves 141 optical modes. The matrix was first split by the point group's representations, so that each mode has a label however close two frequencies lie. By symmetry the optical modes are 12B1, allowed in Raman spectra alone; 35A1 + 47E, allowed in both Raman and infrared spectra.

For the highest mode the eigenvalue is 0.2393 eV/Å²/amu, and 521.47 × √0.2393 = 255.1 cm⁻¹. The number of atoms that take part is the inverse of the sum of the squares of their shares of the kinetic energy.

| Mode | cm⁻¹ | THz | Symmetry | Allowed in | Atoms taking part | Kinetic energy and motion |
| --- | --- | --- | --- | --- | --- | --- |
| 1 | 12.6 | 0.38 | E | Raman and infrared | 13.3 | Au 69%, Rh 29% |
| 2 | 15.9 | 0.48 | E | Raman and infrared | 18.4 | Au 67%, Rh 28% |
| 3 | 26.5 | 0.79 | E | Raman and infrared | 22.7 | Au 52%, Rh 41% |
| 4 | 28.6 | 0.86 | E | Raman and infrared | 16.4 | Au 65%, Rh 33% |
| 5 | 31.3 | 0.94 | A1 | Raman and infrared | 24.2 | Au 54%, Rh 45% |
| 6 | 33.3 | 1.00 | A1 | Raman and infrared | 28.8 | Rh 54%, Au 37% |
| 7 | 39.6 | 1.19 | E | Raman and infrared | 22.9 | Au 54%, Rh 37% |
| 8 | 42.6 | 1.28 | E | Raman and infrared | 16.1 | Au 70%, Rh 28% |
| 9 | 50.6 | 1.52 | E | Raman and infrared | 21.1 | Au 55%, Rh 37% |
| 10 | 52.0 | 1.56 | E | Raman and infrared | 13.2 | Au 82%, Rh 17% |
| 11 | 54.7 | 1.64 | B1 | Raman | 3.0 | Au 100% |
| 12 | 55.5 | 1.66 | A1 | Raman and infrared | 5.3 | Au 90% |
| 13 | 58.7 | 1.76 | B1 | Raman | 4.5 | Au 100% |
| 14 | 59.9 | 1.80 | A1 | Raman and infrared | 10.0 | Au 68%, Rh 30% |
| 15 | 63.5 | 1.90 | B1 | Raman | 4.7 | Au 100% |
| 16 | 63.9 | 1.92 | A1 | Raman and infrared | 8.9 | Au 68%, Rh 28% |
| 17 | 64.5 | 1.93 | E | Raman and infrared | 24.1 | Rh 72%, Au 16% |
| 18 | 67.6 | 2.03 | A1 | Raman and infrared | 11.5 | Au 60%, Rh 36% |
| 19 | 74.0 | 2.22 | E | Raman and infrared | 3.0 | Rh 68%, Ge 24%; stretches Rh–Ge |
| 20 | 78.9 | 2.36 | E | Raman and infrared | 21.5 | Rh 79% |
| 21 | 84.7 | 2.54 | A1 | Raman and infrared | 2.1 | Au 100% |
| 22 | 88.0 | 2.64 | A1 | Raman and infrared | 23.8 | Au 51%, Rh 44% |
| 23 | 88.4 | 2.65 | E | Raman and infrared | 22.4 | Rh 81% |
| 24 | 94.5 | 2.83 | A1 | Raman and infrared | 22.1 | Au 51%, Rh 44% |
| 25 | 99.0 | 2.97 | E | Raman and infrared | 22.4 | Rh 91% |
| 26 | 110.8 | 3.32 | A1 | Raman and infrared | 25.3 | Au 50%, Rh 43% |
| 27 | 111.4 | 3.34 | E | Raman and infrared | 19.6 | Rh 91% |
| 28 | 117.6 | 3.53 | A1 | Raman and infrared | 13.8 | Au 70%, Rh 26% |
| 29 | 124.1 | 3.72 | E | Raman and infrared | 21.0 | Rh 84%, Ge 16% |
| 30 | 126.4 | 3.79 | E | Raman and infrared | 13.4 | Rh 72%, Ge 28%; stretches Rh–Ge |
| 31 | 126.9 | 3.80 | E | Raman and infrared | 3.6 | Rh 52%, Ge 46%; stretches Rh–Ge |
| 32 | 129.3 | 3.88 | A1 | Raman and infrared | 23.7 | Au 50%, Rh 39% |
| 33 | 131.9 | 3.96 | E | Raman and infrared | 3.2 | Ge 70%, Rh 30%; stretches Rh–Ge |
| 34 | 132.0 | 3.96 | A1 | Raman and infrared | 14.4 | Au 72%, Rh 25% |
| 35 | 135.6 | 4.07 | E | Raman and infrared | 7.4 | Rh 52%, Ge 48%; stretches Rh–Ge |
| 36 | 137.6 | 4.12 | B1 | Raman | 2.6 | Rh 100%; stretches Rh–Ge |
| 37 | 141.1 | 4.23 | E | Raman and infrared | 17.6 | Rh 83%, Ge 16%; stretches Rh–Ge |
| 38 | 144.9 | 4.35 | A1 | Raman and infrared | 19.2 | Rh 67%, Ge 17%, Au 16% |
| 39 | 147.3 | 4.42 | E | Raman and infrared | 9.0 | Rh 79%, Ge 19%; stretches Rh–Ge |
| 40 | 148.5 | 4.45 | E | Raman and infrared | 8.2 | Rh 89%; stretches Rh–Ge |
| 41 | 150.7 | 4.52 | E | Raman and infrared | 7.8 | Au 99% |
| 42 | 154.2 | 4.62 | A1 | Raman and infrared | 6.3 | Ge 56%, Rh 40%; stretches Rh–Ge |
| 43 | 155.0 | 4.65 | B1 | Raman | 3.0 | Rh 100% |
| 44 | 155.0 | 4.65 | E | Raman and infrared | 8.5 | Au 97% |
| 45 | 156.1 | 4.68 | A1 | Raman and infrared | 7.9 | Ge 58%, Rh 40%; stretches Rh–Ge |
| 46 | 157.0 | 4.71 | E | Raman and infrared | 17.1 | Rh 97% |
| 47 | 158.4 | 4.75 | B1 | Raman | 2.8 | Rh 100%; stretches Rh–Ge |
| 48 | 160.6 | 4.81 | A1 | Raman and infrared | 3.9 | Ge 63%, Rh 35%; stretches Rh–Ge |
| 49 | 162.1 | 4.86 | E | Raman and infrared | 11.9 | Au 97% |
| 50 | 165.1 | 4.95 | B1 | Raman | 2.7 | Rh 100% |
| 51 | 165.3 | 4.96 | A1 | Raman and infrared | 19.1 | Rh 81%; stretches Rh–Ge |
| 52 | 165.8 | 4.97 | E | Raman and infrared | 17.4 | Rh 98% |
| 53 | 166.8 | 5.00 | E | Raman and infrared | 6.1 | Rh 93%; stretches Rh–Ge |
| 54 | 169.2 | 5.07 | E | Raman and infrared | 9.8 | Au 90% |
| 55 | 171.1 | 5.13 | E | Raman and infrared | 16.9 | Rh 93% |
| 56 | 172.7 | 5.18 | E | Raman and infrared | 15.8 | Rh 99% |
| 57 | 174.3 | 5.22 | B1 | Raman | 3.0 | Rh 100% |
| 58 | 174.6 | 5.23 | E | Raman and infrared | 9.7 | Au 94% |
| 59 | 177.3 | 5.31 | E | Raman and infrared | 13.0 | Au 93% |
| 60 | 177.7 | 5.33 | A1 | Raman and infrared | 3.3 | Ge 74%, Rh 26%; stretches Rh–Ge |
| 61 | 179.2 | 5.37 | E | Raman and infrared | 15.7 | Rh 94% |
| 62 | 179.6 | 5.38 | A1 | Raman and infrared | 17.5 | Rh 96% |
| 63 | 181.0 | 5.43 | E | Raman and infrared | 15.1 | Rh 99% |
| 64 | 184.2 | 5.52 | E | Raman and infrared | 13.5 | Rh 99% |
| 65 | 186.5 | 5.59 | A1 | Raman and infrared | 4.2 | Rh 100% |
| 66 | 187.7 | 5.63 | A1 | Raman and infrared | 3.9 | Rh 100% |
| 67 | 187.7 | 5.63 | E | Raman and infrared | 11.5 | Rh 100% |
| 68 | 188.2 | 5.64 | B1 | Raman | 5.9 | Rh 100% |
| 69 | 188.9 | 5.66 | B1 | Raman | 4.1 | Rh 100% |
| 70 | 189.5 | 5.68 | E | Raman and infrared | 10.6 | Rh 100% |
| 71 | 191.5 | 5.74 | A1 | Raman and infrared | 5.5 | Rh 99% |
| 72 | 192.1 | 5.76 | B1 | Raman | 3.2 | Rh 100% |
| 73 | 192.2 | 5.76 | A1 | Raman and infrared | 6.9 | Rh 96% |
| 74 | 193.5 | 5.80 | B1 | Raman | 4.2 | Rh 100% |
| 75 | 194.4 | 5.83 | A1 | Raman and infrared | 4.4 | Rh 96% |
| 76 | 195.1 | 5.85 | E | Raman and infrared | 14.8 | Rh 99% |
| 77 | 198.7 | 5.96 | A1 | Raman and infrared | 19.4 | Rh 97% |
| 78 | 199.5 | 5.98 | E | Raman and infrared | 8.7 | Rh 96% |
| 79 | 201.7 | 6.05 | A1 | Raman and infrared | 4.5 | Rh 70%, Ge 28%; stretches Rh–Ge |
| 80 | 206.3 | 6.18 | E | Raman and infrared | 16.2 | Rh 99% |
| 81 | 211.9 | 6.35 | E | Raman and infrared | 15.2 | Rh 98% |
| 82 | 213.8 | 6.41 | A1 | Raman and infrared | 11.9 | Rh 99% |
| 83 | 217.1 | 6.51 | E | Raman and infrared | 18.6 | Rh 99% |
| 84 | 221.4 | 6.64 | E | Raman and infrared | 17.9 | Rh 100% |
| 85 | 225.5 | 6.76 | A1 | Raman and infrared | 11.2 | Rh 100% |
| 86 | 230.4 | 6.91 | E | Raman and infrared | 6.2 | Rh 92%; stretches Rh–Ge |
| 87 | 231.9 | 6.95 | A1 | Raman and infrared | 10.1 | Rh 100% |
| 88 | 233.4 | 7.00 | E | Raman and infrared | 6.1 | Rh 95%; stretches Rh–Ge |
| 89 | 234.4 | 7.03 | A1 | Raman and infrared | 8.0 | Rh 100% |
| 90 | 236.1 | 7.08 | A1 | Raman and infrared | 6.6 | Rh 100% |
| 91 | 244.5 | 7.33 | E | Raman and infrared | 3.6 | Rh 95%; stretches Rh–Ge |
| 92 | 249.9 | 7.49 | A1 | Raman and infrared | 2.7 | Rh 93% |
| 93 | 254.8 | 7.64 | A1 | Raman and infrared | 2.8 | Rh 96%; stretches Rh–Ge |
| 94 | 255.1 | 7.65 | A1 | Raman and infrared | 2.7 | Rh 92%; stretches Rh–Ge |

The eigenvectors of the lowest and highest modes follow, weighted by mass and of unit length, with one partner of any degenerate set:

| Atom | 13 cm⁻¹ (E) | 16 cm⁻¹ (E) | 27 cm⁻¹ (E) | 255 cm⁻¹ (A1) | 255 cm⁻¹ (A1) |
| --- | --- | --- | --- | --- | --- |
| Ge1 | 0.041 0.029 0.000 | 0.083 0.101 0.000 | 0.066 0.122 0.000 | 0.000 0.000 -0.016 | 0.000 0.000 0.003 |
| Ge2 | 0.049 0.035 0.000 | 0.075 0.091 0.000 | 0.066 0.122 0.000 | 0.000 0.000 -0.180 | 0.000 0.000 0.004 |
| Ge3 | 0.051 0.037 0.000 | -0.069 -0.084 0.000 | -0.062 -0.115 0.000 | 0.000 0.000 -0.003 | 0.000 0.000 -0.275 |
| Ge4 | 0.062 0.045 0.000 | 0.054 0.065 0.000 | 0.060 0.111 0.000 | 0.000 0.000 -0.054 | 0.000 0.000 0.000 |
| Rh1 | 0.081 0.059 0.000 | 0.051 0.060 0.000 | 0.066 0.120 0.000 | 0.000 0.000 0.092 | 0.000 0.000 -0.001 |
| Rh2 | 0.065 0.044 0.000 | 0.078 0.100 0.000 | 0.075 0.134 0.000 | 0.000 0.000 0.296 | 0.000 0.000 -0.002 |
| Rh3 | 0.085 0.061 0.000 | 0.040 0.048 0.000 | 0.056 0.104 0.000 | 0.000 0.000 -0.036 | 0.000 0.000 0.003 |
| Rh4 | 0.045 0.031 0.000 | 0.100 0.121 0.000 | 0.070 0.114 0.000 | 0.000 0.000 0.259 | 0.000 0.000 -0.005 |
| Rh5 | 0.074 0.053 0.000 | 0.065 0.079 0.000 | 0.073 0.134 0.000 | 0.000 0.000 -0.249 | 0.000 0.000 -0.003 |
| Rh6 | 0.090 0.065 0.000 | 0.016 0.020 0.000 | 0.031 0.058 0.000 | 0.000 0.000 0.010 | 0.000 0.000 -0.005 |
| Rh7 | 0.090 0.064 0.000 | -0.022 -0.027 0.000 | -0.018 -0.034 0.000 | 0.000 0.000 -0.001 | 0.000 0.000 -0.002 |
| Rh8 | 0.080 0.057 0.000 | -0.055 -0.067 0.000 | -0.058 -0.107 0.000 | 0.000 0.000 0.002 | 0.000 0.000 0.036 |
| Rh9 | 0.053 0.040 0.000 | -0.089 -0.106 0.000 | -0.077 -0.139 0.000 | 0.000 0.000 0.004 | 0.000 0.000 0.327 |
| Rh10 | 0.091 0.066 0.000 | 0.003 0.004 0.000 | 0.015 0.028 0.000 | 0.000 0.000 -0.005 | 0.000 0.000 -0.003 |
| Rh11 | 0.087 0.063 0.000 | -0.034 -0.041 0.000 | -0.034 -0.062 0.000 | 0.000 0.000 0.000 | 0.000 0.000 0.002 |
| Rh12 | 0.075 0.053 0.000 | -0.064 -0.079 0.000 | -0.066 -0.123 0.000 | 0.000 0.000 0.002 | 0.000 0.000 0.241 |
| Rh13 | 0.091 0.065 0.000 | -0.010 -0.012 0.000 | -0.002 -0.004 0.000 | 0.000 0.000 0.002 | 0.000 0.000 0.015 |
| Rh14 | 0.083 0.060 0.000 | -0.046 -0.056 0.000 | -0.048 -0.089 0.000 | 0.000 0.000 -0.001 | 0.000 0.000 -0.062 |
| Rh15 | 0.088 0.063 0.000 | 0.028 0.034 0.000 | 0.045 0.083 0.000 | 0.000 0.000 -0.002 | 0.000 0.000 0.000 |
| Rh16 | 0.053 0.038 0.000 | 0.091 0.111 0.000 | 0.070 0.130 0.000 | 0.000 0.000 -0.756 | 0.000 0.000 0.010 |
| Rh17 | 0.082 0.058 0.000 | 0.050 0.062 0.000 | 0.065 0.121 0.000 | 0.000 0.000 0.092 | 0.000 0.000 -0.001 |
| Rh18 | 0.024 0.017 0.000 | 0.109 0.133 0.000 | 0.030 0.055 0.000 | 0.000 0.000 -0.053 | 0.000 0.000 0.000 |
| Rh19 | 0.061 0.047 0.000 | 0.083 0.095 0.000 | 0.072 0.139 0.000 | 0.000 0.000 0.296 | 0.000 0.000 -0.002 |
| Rh20 | 0.086 0.062 0.000 | 0.038 0.047 0.000 | 0.055 0.102 0.000 | 0.000 0.000 -0.001 | 0.000 0.000 0.004 |
| Rh21 | 0.043 0.033 0.000 | 0.100 0.121 0.000 | 0.061 0.129 0.000 | 0.000 0.000 0.259 | 0.000 0.000 -0.005 |
| Rh22 | 0.090 0.065 0.000 | 0.016 0.019 0.000 | 0.031 0.057 0.000 | 0.000 0.000 -0.003 | 0.000 0.000 -0.002 |
| Rh23 | 0.089 0.064 0.000 | -0.022 -0.027 0.000 | -0.018 -0.034 0.000 | 0.000 0.000 -0.001 | 0.000 0.000 -0.002 |
| Rh24 | 0.079 0.057 0.000 | -0.055 -0.067 0.000 | -0.058 -0.107 0.000 | 0.000 0.000 0.001 | 0.000 0.000 0.021 |
| Rh25 | 0.055 0.038 0.000 | -0.087 -0.108 0.000 | -0.075 -0.142 0.000 | 0.000 0.000 0.004 | 0.000 0.000 0.327 |
| Rh26 | 0.091 0.066 0.000 | 0.003 0.004 0.000 | 0.015 0.028 0.000 | 0.000 0.000 -0.005 | 0.000 0.000 -0.003 |
| Rh27 | 0.087 0.063 0.000 | -0.034 -0.042 0.000 | -0.034 -0.063 0.000 | 0.000 0.000 -0.002 | 0.000 0.000 0.029 |
| Rh28 | 0.073 0.054 0.000 | -0.065 -0.077 0.000 | -0.066 -0.122 0.000 | 0.000 0.000 0.002 | 0.000 0.000 0.241 |
| Rh29 | 0.091 0.065 0.000 | -0.010 -0.012 0.000 | -0.002 -0.003 0.000 | 0.000 0.000 0.008 | 0.000 0.000 0.000 |
| Rh30 | 0.083 0.060 0.000 | -0.046 -0.056 0.000 | -0.048 -0.088 0.000 | 0.000 0.000 -0.001 | 0.000 0.000 -0.062 |
| Rh31 | 0.064 0.046 0.000 | -0.079 -0.096 0.000 | -0.073 -0.135 0.000 | 0.000 0.000 -0.009 | 0.000 0.000 -0.762 |
| Rh32 | 0.088 0.063 0.000 | 0.028 0.035 0.000 | 0.045 0.084 0.000 | 0.000 0.000 -0.002 | 0.000 0.000 0.000 |
| Au1 | -0.261 -0.188 0.000 | -0.128 -0.156 0.000 | 0.138 0.254 0.000 | 0.000 0.000 0.000 | 0.000 0.000 0.000 |
| Au2 | -0.304 -0.219 0.000 | 0.014 0.027 0.000 | 0.005 -0.004 0.000 | 0.000 0.000 0.000 | 0.000 0.000 0.000 |
| Au3 | -0.081 -0.051 0.000 | 0.193 0.229 0.000 | -0.098 -0.157 0.000 | 0.000 0.000 0.005 | 0.000 0.000 0.000 |
| Au4 | -0.215 -0.154 0.000 | 0.155 0.188 0.000 | -0.141 -0.260 0.000 | 0.000 0.000 -0.001 | 0.000 0.000 0.000 |
| Au5 | -0.111 -0.081 0.000 | -0.191 -0.231 0.000 | 0.066 0.125 0.000 | 0.000 0.000 0.000 | 0.000 0.000 0.002 |
| Au6 | 0.037 0.027 0.000 | -0.151 -0.183 0.000 | -0.085 -0.157 0.000 | 0.000 0.000 -0.001 | 0.000 0.000 -0.042 |
| Au7 | -0.260 -0.187 0.000 | -0.130 -0.158 0.000 | 0.139 0.257 0.000 | 0.000 0.000 0.000 | 0.000 0.000 0.001 |
| Au8 | -0.071 -0.058 0.000 | 0.188 0.235 0.000 | -0.085 -0.180 0.000 | 0.000 0.000 0.005 | 0.000 0.000 0.000 |
| Au9 | -0.304 -0.219 0.000 | 0.022 0.018 0.000 | -0.002 0.010 0.000 | 0.000 0.000 0.000 | 0.000 0.000 0.000 |
| Au10 | -0.225 -0.162 0.000 | 0.152 0.185 0.000 | -0.141 -0.261 0.000 | 0.000 0.000 -0.001 | 0.000 0.000 0.000 |
| Au11 | -0.113 -0.080 0.000 | -0.190 -0.233 0.000 | 0.068 0.121 0.000 | 0.000 0.000 0.000 | 0.000 0.000 0.002 |
| Au12 | 0.038 0.027 0.000 | -0.151 -0.183 0.000 | -0.085 -0.158 0.000 | 0.000 0.000 -0.001 | 0.000 0.000 -0.040 |

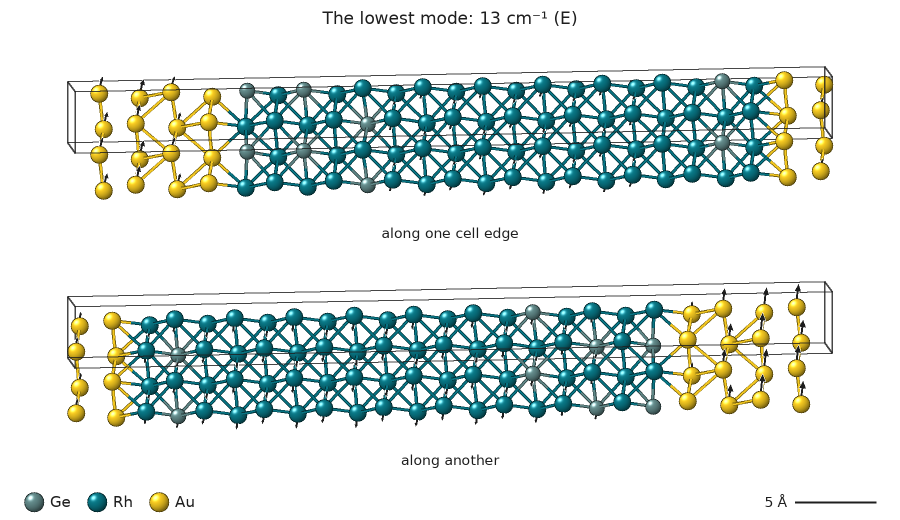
The lowest mode of polymorph F2-3 of GeRh8Au3, at 13 cm⁻¹ (E). Its kinetic energy and motion: Au 69%, Rh 29%. One of its partners is drawn. The arrows give the atoms' displacements, much enlarged and seen along two edges of the cell. Those under 15% of the largest are left out.

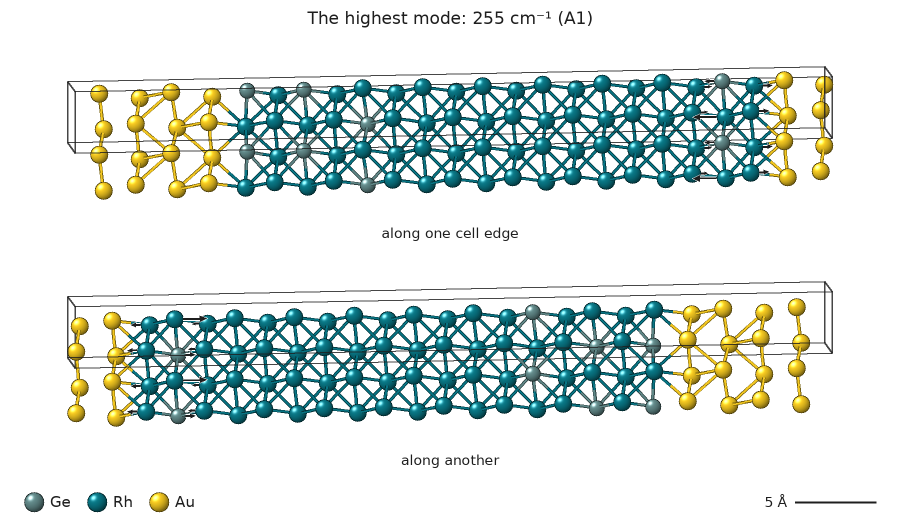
The highest mode of polymorph F2-3 of GeRh8Au3, at 255 cm⁻¹ (A1). Its kinetic energy and motion: Rh 92%; stretches Rh–Ge. The arrows give the atoms' displacements, much enlarged and seen along two edges of the cell. Those under 15% of the largest are left out.

## Convergence and error bars

To test the settings, a mode was frozen in, by 0.03 Å for the atom that moves most, in both senses. The table has its normal coordinate Q in Å √amu, and the returned forces projected on it, in eV/(Å √amu). The frequency is 521.47 times the root of (F₋ − F₊)/2Q.

| Mode | k-mesh | Cutoff (eV) | Q | F₊ | F₋ | cm⁻¹ |
| --- | --- | --- | --- | --- | --- | --- |
| 13 cm⁻¹ (E) | 9×9×1 | 500 | 1.12453 | -0.000656 | 0.000656 | 12.60 |
| 13 cm⁻¹ (E) | 14×14×1 | 500 | 1.12453 | -0.000657 | 0.000657 | 12.61 |
| 13 cm⁻¹ (E) | 9×9×1 | 650 | 1.12453 | -0.000657 | 0.000658 | 12.61 |
| 255 cm⁻¹ (A1) | 9×9×1 | 500 | 0.39934 | -0.095056 | 0.096145 | 255.15 |
| 255 cm⁻¹ (A1) | 14×14×1 | 500 | 0.39934 | -0.097613 | 0.095046 | 256.12 |
| 255 cm⁻¹ (A1) | 9×9×1 | 650 | 0.39934 | -0.095059 | 0.096120 | 255.13 |

So the mode at 13 cm⁻¹ (E) moves by 0.01 for the finer mesh, 0.01 for the higher cutoff, 0.02 for freezing the mode in place of single atoms and 0.09 for the noise in the force constants, which add in quadrature to ±0.1 cm⁻¹.

So the mode at 255 cm⁻¹ (A1) moves by 0.97 for the finer mesh, 0.01 for the higher cutoff, 0.07 for freezing the mode in place of single atoms and 0.00 for the noise in the force constants, which add in quadrature to ±1.0 cm⁻¹.

The error bars are numerical, and rounded up. They leave out the functional's own error, which is usually the larger, and all effects of temperature.

## Against the learned potential

The search for structures calculated the same modes in its learned interatomic potential, which is neither PET-MAD nor PET-OMat, and returned the frequencies in the last column.

| Place | DFT (cm⁻¹) | Potential (cm⁻¹) |
| --- | --- | --- |
| 1 | 13 | 15 |
| 2 | 13 | 15 |
| 3 | 16 | 17 |
| 4 | 16 | 17 |
| 5 | 27 | 31 |
| 6 | 27 | 31 |
| 7 | 29 | 31 |
| 8 | 29 | 32 |
| 9 | 31 | 32 |
| 10 | 33 | 33 |
| 11 | 40 | 45 |
| 12 | 40 | 45 |
| 13 | 43 | 47 |
| 14 | 43 | 47 |
| 15 | 51 | 57 |
| 16 | 51 | 57 |
| 17 | 52 | 61 |
| 18 | 52 | 62 |
| 19 | 55 | 62 |
| 20 | 56 | 63 |
| 21 | 59 | 66 |
| 22 | 60 | 66 |
| 23 | 63 | 68 |
| 24 | 64 | 72 |
| 25 | 64 | 72 |
| 26 | 64 | 76 |
| 27 | 68 | 76 |
| 28 | 74 | 79 |
| 29 | 74 | 79 |
| 30 | 79 | 89 |
| 31 | 79 | 89 |
| 32 | 85 | 89 |
| 33 | 88 | 91 |
| 34 | 88 | 94 |
| 35 | 88 | 94 |
| 36 | 94 | 95 |
| 37 | 99 | 99 |
| 38 | 99 | 99 |
| 39 | 111 | 112 |
| 40 | 111 | 112 |
| 41 | 111 | 113 |
| 42 | 118 | 120 |
| 43 | 124 | 125 |
| 44 | 124 | 125 |
| 45 | 126 | 129 |
| 46 | 126 | 129 |
| 47 | 127 | 131 |
| 48 | 127 | 133 |
| 49 | 129 | 133 |
| 50 | 132 | 134 |
| 51 | 132 | 134 |
| 52 | 132 | 139 |
| 53 | 136 | 139 |
| 54 | 136 | 139 |
| 55 | 138 | 140 |
| 56 | 141 | 143 |
| 57 | 141 | 143 |
| 58 | 145 | 144 |
| 59 | 147 | 147 |
| 60 | 147 | 147 |
| 61 | 149 | 147 |
| 62 | 149 | 147 |
| 63 | 151 | 150 |
| 64 | 151 | 150 |
| 65 | 154 | 152 |
| 66 | 155 | 152 |
| 67 | 155 | 155 |
| 68 | 155 | 155 |
| 69 | 156 | 156 |
| 70 | 157 | 156 |
| 71 | 157 | 159 |
| 72 | 158 | 159 |
| 73 | 161 | 159 |
| 74 | 162 | 160 |
| 75 | 162 | 160 |
| 76 | 165 | 163 |
| 77 | 165 | 164 |
| 78 | 166 | 167 |
| 79 | 166 | 167 |
| 80 | 167 | 168 |
| 81 | 167 | 168 |
| 82 | 169 | 168 |
| 83 | 169 | 168 |
| 84 | 171 | 171 |
| 85 | 171 | 171 |
| 86 | 173 | 171 |
| 87 | 173 | 173 |
| 88 | 174 | 173 |
| 89 | 175 | 174 |
| 90 | 175 | 174 |
| 91 | 177 | 176 |
| 92 | 177 | 177 |
| 93 | 178 | 177 |
| 94 | 179 | 177 |
| 95 | 179 | 179 |
| 96 | 180 | 179 |
| 97 | 181 | 181 |
| 98 | 181 | 181 |
| 99 | 184 | 184 |
| 100 | 184 | 184 |
| 101 | 187 | 185 |
| 102 | 188 | 185 |
| 103 | 188 | 185 |
| 104 | 188 | 185 |
| 105 | 188 | 187 |
| 106 | 189 | 187 |
| 107 | 190 | 187 |
| 108 | 190 | 188 |
| 109 | 191 | 188 |
| 110 | 192 | 188 |
| 111 | 192 | 189 |
| 112 | 193 | 194 |
| 113 | 194 | 194 |
| 114 | 195 | 194 |
| 115 | 195 | 200 |
| 116 | 199 | 200 |
| 117 | 200 | 206 |
| 118 | 200 | 206 |
| 119 | 202 | 206 |
| 120 | 206 | 211 |
| 121 | 206 | 211 |
| 122 | 212 | 211 |
| 123 | 212 | 216 |
| 124 | 214 | 216 |
| 125 | 217 | 221 |
| 126 | 217 | 221 |
| 127 | 221 | 224 |
| 128 | 221 | 224 |
| 129 | 225 | 224 |
| 130 | 230 | 231 |
| 131 | 230 | 233 |
| 132 | 232 | 233 |
| 133 | 233 | 234 |
| 134 | 233 | 234 |
| 135 | 234 | 235 |
| 136 | 236 | 235 |
| 137 | 244 | 246 |
| 138 | 244 | 246 |
| 139 | 250 | 248 |
| 140 | 255 | 252 |
| 141 | 255 | 256 |

Paired in order of frequency, the learned potential's 141 optical modes differ from DFT's by 4 cm⁻¹ in root mean square, and by 11 at most. Above 100 cm⁻¹ the potential is 0.1% higher at the median. Its lowest is 15 cm⁻¹ and its highest 256. Each method is on its own relaxed cell.

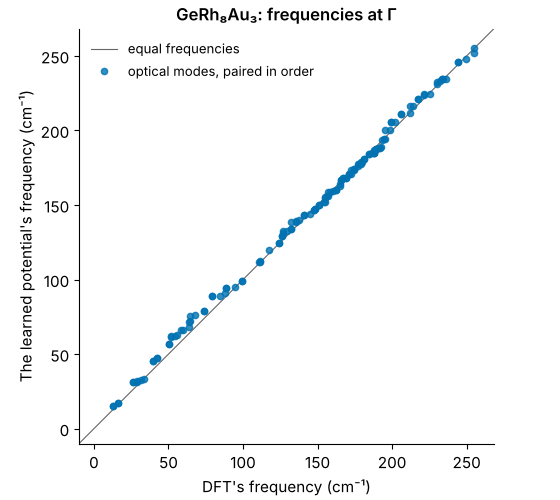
The optical frequencies at Γ of polymorph F2-3 of GeRh8Au3, in the learned potential against DFT, paired in order of frequency and not by symmetry. An imaginary frequency is drawn as negative.

```
Our DFT code, r²SCAN+rVV10, a relaxation of the cell and the atoms: 48 atoms (P4mm at rest), 9×9×1 k-points, 500 eV, 19 s on one NVIDIA H100 GPU
Our DFT code, r²SCAN+rVV10, the forces and stress at rest: 48 atoms (P4mm at rest), 9×9×1 k-points, 500 eV, 5 s on one NVIDIA H100 GPU
Our DFT code, r²SCAN+rVV10, the forces of a displaced cell: 48 atoms (P4mm at rest), 9×9×1 k-points, 500 eV, 7 s (median of 72 runs) on one NVIDIA H100 GPU
Our DFT code, r²SCAN+rVV10, the forces of a frozen mode: 48 atoms (P4mm at rest), 9×9×1 k-points, 500 eV, 7 s (median of 4 runs) on one NVIDIA H100 GPU
Our DFT code, r²SCAN+rVV10, the forces of a frozen mode: 48 atoms (P4mm at rest), 14×14×1 k-points, 500 eV, 12 s (median of 4 runs) on one NVIDIA H100 GPU
Our DFT code, r²SCAN+rVV10, the forces of a frozen mode: 48 atoms (P4mm at rest), 9×9×1 k-points, 650 eV, 9 s (median of 4 runs) on one NVIDIA H100 GPU
```

## Limits

Only Γ was calculated, so these modes say nothing of distortions that enlarge the cell. They are harmonic, at 0 K.
